# Isotope shifts of the vibrations: Zn3BP3O12, polymorph S1

The nominal charges in Zn3BP3O12 are Zn +2, B +3, P +5 and O -2.

The modes are from r²SCAN+rVV10, in our DFT code.

Changing an isotope changes the masses and leaves the force constants alone, so the shifts show which atoms each line belongs to. The dynamical matrix was built again from the force constants that were calculated for the vibrations at Γ, with each of the elements below in turn given another mass, and modes were paired by the overlap of their eigenvectors. A star marks a pair whose squared overlap is under 0.7, where the new mass mixes neighbouring modes and the shift means little. The masses are physical constants.

| Element | Usual mass (amu) | Substituted mass (amu) |
| --- | --- | --- |
| B | 10.810 | 10.013 |
| O | 15.999 | 17.999 |
| Zn | 65.380 | 67.925 |

| cm⁻¹ | Symmetry | B's share (%), and shift with ¹⁰B (cm⁻¹) | O's share (%), and shift with ¹⁸O (cm⁻¹) | Zn's share (%), and shift with ⁶⁸Zn (cm⁻¹) |
| --- | --- | --- | --- | --- |
| 60.9 | A′ | 1, 0.02 | 41, -1.53 | 48, -0.56 |
| 65.6 | A″ | 1, 0.01 | 51, -2.00 | 41, -0.52 |
| 81.7 | A′ | 0, 0.01 | 26, -1.31 | 66, -1.04 |
| 83.5 | A′ | 1, 0.04 | 49, -2.45 | 40, -0.65 |
| 87.7 | A″ | 1, 0.05 | 26, -1.41 | 64, -1.08 |
| 100.2 | A″ | 1, 0.02 | 29, -1.83 | 61, -1.17 |
| 113.8 | A′ | 1, 0.04 | 40, -2.84 | 50, -1.09 |
| 116.1 | A″ | 0, 0.01 | 32, -2.46 | 60, -1.35 |
| 117.5 | A′ | 1, 0.05 | 42, -3.14 | 46, -1.05 |
| 121.3 | A″ | 0, 0.01 | 32, -2.46 | 61, -1.42 |
| 122.1 | A′ | 1, 0.02 | 42, -2.95 | 49, -1.12 |
| 129.7 | A″ | 1, 0.04 | 43, -3.24 | 47, -1.16 |
| 134.8 | A″ | 1, 0.03 | 62, -4.80 | 27, -0.70 |
| 135.0 | A′ | 2, 0.09 | 50, -4.28 | 36, -0.96 |
| 144.8 | A″ | 0, 0.01 | 55, -4.58 | 39, -1.05 |
| 145.5 | A′ | 1, 0.08 | 60, -5.24 | 33, -0.92 |
| 153.0 | A′ | 1, 0.05 | 51, -4.15 | 38, -1.06 |
| 158.9 | A″ | 1, 0.07 | 59, -5.48 | 31, -0.95 |
| 165.9 | A″ | 0, 0.03 | 35, -3.57 | 57, -1.80 |
| 166.3 | A′ | 1, 0.04 | 26, -2.69 | 66, -2.09 |
| 175.2 | A″ | 1, 0.07 | 54, -5.77 | 36, -1.23 |
| 175.7 | A′ | 0, 0.02 | 40, -3.84 | 56, -1.85 |
| 179.9 | A″ | 1, 0.05 | 26, -2.78 | 68, -2.30 |
| 186.9 | A′ | 0, 0.01 | 48, -5.52* | 46, -1.63 |
| 190.2 | A′ | 2, 0.13 | 77, -8.33* | 11, -0.39 |
| 191.1 | A″ | 1, 0.05 | 71, -7.56 | 16, -0.56 |
| 207.8 | A′ | 1, 0.09 | 59, -7.02 | 29, -1.11 |
| 208.8 | A″ | 1, 0.08 | 45, -5.78 | 45, -1.78 |
| 213.6 | A″ | 1, 0.04 | 74, -8.90 | 14, -0.55 |
| 223.5 | A′ | 1, 0.05 | 68, -8.67 | 20, -0.82 |
| 234.4 | A″ | 2, 0.15 | 65, -8.72 | 23, -1.01 |
| 239.9 | A″ | 1, 0.05 | 69, -9.54 | 16, -0.71 |
| 250.0 | A′ | 0, 0.04 | 64, -9.49 | 23, -1.12 |
| 254.6 | A′ | 2, 0.19 | 65, -9.65 | 20, -0.95 |
| 260.9 | A″ | 1, 0.09 | 68, -10.26 | 23, -1.14 |
| 265.9 | A′ | 0, 0.02 | 74, -11.09 | 20, -0.99 |
| 269.2 | A″ | 0, 0.02 | 72, -10.89 | 18, -0.89 |
| 283.7 | A′ | 2, 0.20 | 55, -8.27* | 30, -1.61 |
| 286.8 | A′ | 0, 0.02 | 75, -13.13* | 10, -0.45 |
| 301.2 | A″ | 0, 0.05 | 77, -13.49 | 15, -0.94 |
| 302.7 | A″ | 0, 0.04 | 68, -11.59 | 16, -0.84 |
| 307.2 | A′ | 1, 0.07 | 89, -15.69 | 7, -0.42 |
| 329.4 | A′ | 1, 0.07 | 75, -14.17 | 12, -0.73 |
| 334.1 | A″ | 2, 0.21 | 69, -13.51 | 13, -0.82 |
| 342.6 | A′ | 1, 0.17 | 76, -15.08 | 9, -0.57 |
| 353.6 | A″ | 1, 0.17 | 70, -14.38 | 10, -0.65 |
| 369.5 | A″ | 1, 0.12 | 80, -17.23 | 5, -0.33 |
| 376.6 | A′ | 3, 0.45 | 81, -17.63 | 7, -0.50 |
| 389.6 | A″ | 2, 0.25 | 74, -16.50 | 7, -0.52 |
| 390.9 | A′ | 2, 0.26 | 66, -15.11 | 16, -1.20 |
| 402.9 | A″ | 2, 0.22 | 73, -17.02 | 13, -0.93 |
| 416.3 | A′ | 2, 0.29 | 74, -17.70 | 7, -0.52 |
| 438.4 | A″ | 6, 1.02 | 87, -22.26 | 2, -0.19 |
| 449.7 | A′ | 1, 0.20 | 90, -23.38 | 4, -0.31 |
| 450.4 | A″ | 0, 0.08 | 85, -22.20 | 2, -0.17 |
| 459.0 | A″ | 0, 0.04 | 85, -22.30 | 5, -0.39 |
| 459.4 | A′ | 0, 0.07 | 81, -21.44 | 2, -0.20 |
| 467.1 | A″ | 3, 0.46 | 76, -20.31 | 5, -0.40 |
| 477.3 | A′ | 1, 0.21 | 86, -23.69 | 2, -0.18 |
| 479.0 | A′ | 3, 0.55 | 84, -23.12 | 3, -0.23 |
| 480.0 | A″ | 3, 0.57 | 80, -22.28 | 2, -0.18 |
| 490.6 | A′ | 0, 0.08 | 90, -25.34 | 2, -0.19 |
| 492.4 | A″ | 12, 2.13 | 56, -16.07 | 3, -0.27 |
| 500.4 | A″ | 3, 0.51 | 89, -25.78 | 2, -0.18 |
| 521.2 | A″ | 5, 1.06 | 73, -21.71 | 1, -0.12 |
| 521.7 | A′ | 5, 0.94 | 65, -19.61 | 1, -0.12 |
| 555.3 | A″ | 5, 1.02 | 74, -23.71 | 2, -0.22 |
| 558.9 | A′ | 6, 1.10 | 66, -21.65 | 1, -0.13 |
| 565.1 | A′ | 1, 0.13 | 76, -24.76 | 2, -0.21 |
| 578.1 | A″ | 0, 0.06 | 68, -22.72 | 2, -0.25 |
| 596.1 | A′ | 4, 0.87 | 78, -26.89 | 1, -0.16 |
| 599.1 | A″ | 4, 0.84 | 74, -25.56 | 1, -0.08 |
| 611.5 | A″ | 4, 0.86 | 76, -26.79 | 2, -0.19 |
| 616.2 | A′ | 6, 1.74* | 70, -25.20* | 1, -0.09 |
| 616.9 | A′ | 2, 0.17* | 71, -25.15* | 2, -0.28 |
| 639.9 | A″ | 0, 0.11 | 83, -30.53 | 2, -0.25 |
| 641.4 | A′ | 7, 1.66 | 77, -29.18 | 1, -0.10 |
| 650.8 | A″ | 5, 1.27 | 75, -27.89 | 2, -0.23 |
| 652.7 | A′ | 2, 0.53 | 73, -26.81 | 2, -0.25 |
| 680.1 | A′ | 2, 0.47 | 71, -27.83 | 1, -0.13 |
| 698.4 | A″ | 2, 0.59 | 70, -28.13 | 0, -0.03 |
| 831.9 | A′ | 60, 19.26 | 37, -18.70 | 0, -0.03 |
| 843.7 | A″ | 55, 17.10 | 40, -22.03 | 0, -0.03 |
| 873.7 | A′ | 0, 0.05 | 78, -38.64 | 0, -0.02 |
| 875.7 | A″ | 3, 1.82 | 74, -35.89 | 0, -0.05 |
| 918.2 | A″ | 29, 9.42 | 66, -36.67 | 0, -0.04 |
| 930.0 | A′ | 34, 11.08 | 62, -35.87 | 0, -0.05 |
| 951.4 | A″ | 20, 6.30 | 72, -41.20 | 0, -0.04 |
| 981.5 | A′ | 3, 1.29 | 70, -39.78 | 0, -0.02 |
| 984.6 | A″ | 6, 2.28 | 69, -37.54 | 0, -0.05 |
| 991.4 | A′ | 12, 2.90 | 54, -34.84 | 0, 0.00 |
| 1004.4 | A″ | 3, 1.54 | 66, -38.24 | 0, -0.02 |
| 1007.0 | A′ | 7, 1.76 | 63, -37.15 | 0, 0.00 |
| 1018.9 | A′ | 18, 4.06 | 60, -34.58 | 0, -0.01 |
| 1034.2 | A″ | 6, 2.44 | 59, -34.33 | 0, -0.02 |
| 1034.3 | A′ | 40, 24.79* | 46, -16.18* | 0, -0.01 |
| 1051.9 | A′ | 6, -0.47* | 69, -46.15* | 0, -0.01 |
| 1065.4 | A″ | 26, 7.07 | 51, -31.56 | 0, -0.03 |
| 1071.1 | A′ | 14, 5.22 | 70, -40.38 | 0, -0.01 |
| 1085.4 | A″ | 19, 11.20* | 61, -33.50 | 0, -0.03 |
| 1088.3 | A′ | 12, 6.25 | 66, -38.99 | 0, -0.04 |
| 1097.8 | A″ | 2, 2.98* | 71, -42.70 | 0, -0.02 |
| 1124.6 | A″ | 18, 6.24 | 59, -38.50 | 0, -0.01 |
| 1124.9 | A′ | 6, 1.89 | 62, -38.32 | 0, -0.02 |
| 1132.5 | A′ | 11, 7.80 | 69, -41.81 | 0, -0.03 |
| 1136.0 | A″ | 1, 0.95 | 67, -41.48 | 0, -0.02 |
| 1169.7 | A″ | 21, 10.89 | 58, -36.69 | 0, -0.02 |
| 1204.5 | A′ | 0, 0.21 | 60, -40.38 | 0, -0.01 |
| 1229.3 | A″ | 3, 1.40 | 59, -40.56 | 0, -0.01 |
| 1244.9 | A′ | 1, 0.72 | 65, -45.27 | 0, -0.02 |
| 1248.7 | A″ | 9, 5.70 | 62, -42.05 | 0, -0.02 |

For a small change of mass, or a mode that the element dominates, and unless the mode mixes with a near one of its own symmetry, a shift is close to ω[√(1 − s(1 − m/m′)) − 1], where m and m′ are the two masses and s is the element's share of the kinetic energy. That is exact for a diatomic molecule, and for any mode to first order in the change of mass. For the mode at 1245 cm⁻¹ (A′) with ¹⁸O that is 1244.9 × [√(1 − 0.650 × 0.1111) − 1] = -45.84 cm⁻¹, against -45.27 from the whole matrix. The shifts are harmonic, and leave out the change of volume and the disorder of a mixture of isotopes.

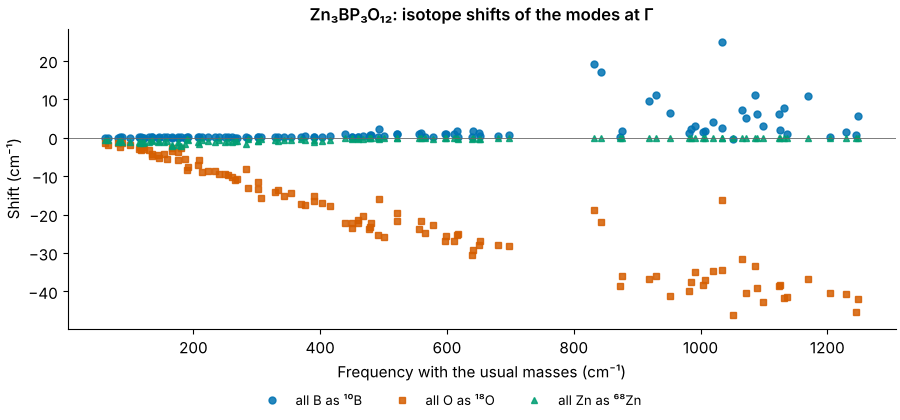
How far each real mode at Γ of polymorph S1 of Zn3BP3O12 moves when all atoms of one element are given another isotope's mass.
